# Inelastic neutron scattering: TiSi3PbSe9, polymorph S59

The nominal charges in TiSi3PbSe9 are Ti +4, Si +4, Pb +2 and Se -2.

The phonons here are calculated in the learned interatomic potential that was used for the structure search.

A neutron that creates a phonon loses that phonon's energy, so the scattering at each momentum transfer Q maps the spectrum. For one mode of angular frequency ω and eigenvector e, the strength is |Σ b·exp(−Q·U·Q/2)·(Q·e)/√m|²·(n + 1)·ħ/(2ω). Σ runs over the primitive cell's N atoms, b is the natural element's coherent scattering length in pymatgen's table, U the atom's mean square displacement, m its mass and n the mode's occupation. The dynamical matrix is taken at Q with the atoms' positions in its phases, so e already holds the phase factor through which the atoms interfere. S(Q, E) is the sum of the strengths in an energy bin, averaged over the directions of Q, and divided by N and by the bin's width. Modes under 0.1 THz are left out.

## Polymorph S59

The phonons are the learned potential's, from a supercell of 1456 atoms. In each of 40 shells of Q, 0.25 1/Å thick, 100 vectors were drawn at random. The table gives S(Q, E) in thousandths of fm² per meV and atom, averaged over ranges of Q in 1/Å. Empty rows are skipped. Below the optical modes the scattering comes from few of the vectors, and is the least sure. Warming fills the low modes, but its thermal factor also weakens every one-phonon line, so the warm spectrum can lie under the cold one at high energies.

| Energy (meV) | 20 K, Q 0 to 2 | 20 K, Q 2 to 4 | 20 K, Q 4 to 6 | 20 K, Q 6 to 8 | 20 K, Q 8 to 10 | 300 K, Q 2 to 10 |
| --- | --- | --- | --- | --- | --- | --- |
| 0.0 to 1.7 | 3.4 | 50.6 | 74.7 | 179.8 | 284.8 | 581.3 |
| 1.7 to 3.4 | 11.8 | 118.4 | 251.6 | 487.1 | 692.0 | 1028.3 |
| 3.4 to 5.1 | 16.9 | 146.7 | 337.5 | 655.6 | 994.7 | 982.4 |
| 5.1 to 6.8 | 9.5 | 79.5 | 191.4 | 335.8 | 504.1 | 437.1 |
| 6.8 to 8.5 | 8.2 | 57.8 | 146.7 | 254.6 | 377.4 | 272.0 |
| 8.5 to 10.2 | 6.3 | 48.1 | 123.3 | 212.5 | 339.2 | 231.8 |
| 10.2 to 11.9 | 5.4 | 46.1 | 109.8 | 205.2 | 314.7 | 190.5 |
| 11.9 to 13.6 | 5.4 | 43.5 | 102.9 | 189.4 | 297.2 | 162.7 |
| 13.6 to 15.3 | 4.3 | 33.4 | 83.5 | 152.2 | 238.4 | 125.4 |
| 15.3 to 17.0 | 4.4 | 38.6 | 98.8 | 181.5 | 279.8 | 127.2 |
| 17.0 to 18.7 | 2.6 | 17.7 | 44.2 | 84.0 | 129.1 | 62.4 |
| 18.7 to 20.3 | 2.8 | 19.1 | 50.0 | 92.6 | 140.2 | 63.6 |
| 20.3 to 22.0 | 1.1 | 7.7 | 19.4 | 35.5 | 58.0 | 24.3 |
| 22.0 to 23.7 | 0.9 | 6.2 | 15.9 | 28.9 | 43.2 | 17.9 |
| 23.7 to 25.4 | 0.6 | 4.0 | 9.1 | 20.0 | 27.3 | 10.6 |
| 25.4 to 27.1 | 0.3 | 2.5 | 6.1 | 10.0 | 18.5 | 5.3 |
| 27.1 to 28.8 | 1.5 | 9.0 | 25.0 | 48.6 | 66.0 | 23.7 |
| 28.8 to 30.5 | 1.3 | 11.7 | 30.5 | 52.5 | 79.2 | 26.5 |
| 30.5 to 32.2 | 0.7 | 3.9 | 11.6 | 19.6 | 29.7 | 8.3 |
| 32.2 to 33.9 | 0.1 | 1.6 | 3.7 | 6.5 | 9.5 | 3.5 |
| 33.9 to 35.6 | 0.0 | 0.1 | 0.4 | 0.6 | 0.8 | 0.3 |
| 35.6 to 37.3 | 0.1 | 1.7 | 3.8 | 6.9 | 10.6 | 3.8 |
| 39.0 to 40.7 | 0.1 | 1.5 | 3.5 | 6.1 | 9.8 | 3.2 |
| 42.4 to 44.1 | 0.4 | 1.7 | 5.3 | 8.3 | 12.8 | 3.9 |
| 44.1 to 45.8 | 1.7 | 7.6 | 22.7 | 39.5 | 57.4 | 16.5 |
| 45.8 to 47.5 | 0.2 | 0.5 | 1.4 | 2.8 | 3.8 | 1.3 |
| 47.5 to 49.2 | 0.2 | 0.8 | 2.8 | 4.7 | 6.0 | 2.3 |
| 49.2 to 50.9 | 0.2 | 1.2 | 3.5 | 6.9 | 9.4 | 3.2 |
| 50.9 to 52.6 | 0.1 | 0.6 | 1.3 | 2.8 | 3.5 | 1.2 |
| 52.6 to 54.3 | 0.2 | 1.0 | 3.1 | 5.2 | 7.7 | 2.5 |
| 54.3 to 56.0 | 0.6 | 2.5 | 7.6 | 14.3 | 18.2 | 6.2 |
| 56.0 to 57.7 | 0.8 | 3.4 | 10.9 | 19.0 | 27.6 | 7.7 |
| 57.7 to 59.3 | 0.9 | 3.8 | 11.2 | 20.5 | 26.8 | 7.2 |
| 59.3 to 61.0 | 0.4 | 1.8 | 5.8 | 9.0 | 13.8 | 3.8 |
| 61.0 to 62.7 | 0.2 | 0.5 | 2.1 | 3.3 | 5.3 | 1.5 |
| 62.7 to 64.4 | 0.4 | 1.0 | 3.8 | 6.2 | 8.8 | 2.7 |
| 64.4 to 66.1 | 0.2 | 0.3 | 1.3 | 2.7 | 3.2 | 1.0 |

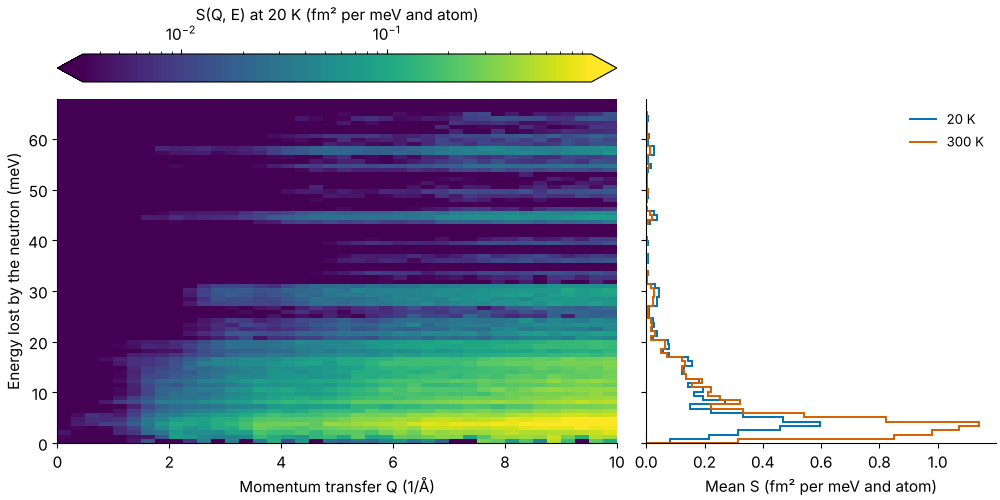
The coherent one-phonon scattering by a powder of S59 at 20 K (left, on a logarithmic scale), and its mean over Q from 2 to 10 1/Å at two temperatures (right). The speckle comes from sampling 100 vectors in each shell of Q.

These are the peaks of the mean spectrum at 20 K. A peak is a bin, 0.85 meV wide, that stands over three combined standard errors above the dip between it and any higher one. The search starts after the first bin that lies wholly above 0.1 THz, and at most the ten highest are listed.

| Energy (meV) | THz | S (fm² per meV and atom) | Standard error of S over ten batches of directions |
| --- | --- | --- | --- |
| 3.8 | 0.92 | 0.5978 | ±0.0103 |
| 8.1 | 1.95 | 0.2691 | ±0.0052 |
| 10.6 | 2.56 | 0.1950 | ±0.0026 |
| 12.3 | 2.97 | 0.1809 | ±0.0021 |
| 15.7 | 3.79 | 0.1560 | ±0.0012 |
| 19.1 | 4.61 | 0.0771 | ±0.0012 |
| 21.6 | 5.23 | 0.0387 | ±0.0012 |
| 23.3 | 5.64 | 0.0265 | ±0.0006 |
| 30.1 | 7.28 | 0.0440 | ±0.0009 |
| 44.5 | 10.76 | 0.0364 | ±0.0003 |

## Limits

As a test, six supercells were drawn from the harmonic phonons' own distribution of displacements, with zero-point motion. This is the rms force that the harmonic constants miss in them, as a share of the whole, at the first of 100, 300 and 600 K where it passes 40%. The test's supercell is smaller than the phonons', and has harmonic constants of its own. A large share need not shift an element's mean frequency much.

| T (K) | All atoms of S59 | Si | Ti | Se | Pb |
| --- | --- | --- | --- | --- | --- |
| 300 | 27% | 23% | 26% | 29% | 44% |

The bars cover the sampling alone. Incoherent scattering, absorption, scattering by several phonons and the modes' widths are left out, as is which Q and E an instrument can reach. For Pb in S59 44% of the rms force isn't harmonic at 300 K, so that element's motion is rough from there. No separate long-range electric term is added to the phonons, so the splitting of longitudinal from transverse optical modes is missing at Γ and rough near it.
